# Isotope shifts of the vibrations: Yb4Pb3Se3N12, polymorph S26

The nominal charges in Yb4Pb3Se3N12 are Yb +3, Pb +4, Se +4 and N -3.

The modes are from r²SCAN+rVV10 with a Hubbard U of 4.36 eV on Yb, in our DFT code. The log of the vibrations tells of the spins and the U. The mode at 9 cm⁻¹ (A) can't be told from zero, as the noise in the force constants is worth up to 11 cm⁻¹ there. Such modes are left out below.

Changing an isotope changes the masses and leaves the force constants alone, so the shifts show which atoms each line belongs to. The dynamical matrix was built again from the force constants that were calculated for the vibrations at Γ, with each of the elements below in turn given another mass, and modes were paired by the overlap of their eigenvectors. A star marks a pair whose squared overlap is under 0.7, where the new mass mixes neighbouring modes and the shift means little. The masses are physical constants.

| Element | Usual mass (amu) | Substituted mass (amu) |
| --- | --- | --- |
| N | 14.007 | 15.000 |
| Se | 78.971 | 81.917 |

| cm⁻¹ | Symmetry | N's share (%), and shift with ¹⁵N (cm⁻¹) | Se's share (%), and shift with ⁸²Se (cm⁻¹) |
| --- | --- | --- | --- |
| 11.2 | A | 7, -0.03 | 13, -0.03 |
| 19.8 | A | 92, -0.62 | 1, 0.00 |
| 21.1 | A | 10, -0.09 | 13, -0.05 |
| 23.4 | A | 92, -0.71 | 0, 0.00 |
| 30.5 | A | 91, -0.94 | 1, 0.00 |
| 32.2 | A | 93, -1.01 | 1, -0.01 |
| 36.3 | A | 10, -0.12 | 6, -0.04 |
| 40.1 | A | 11, -0.16 | 14, -0.10 |
| 41.7 | A | 84, -1.25 | 2, -0.01 |
| 43.5 | A | 27, -0.53 | 1, -0.01 |
| 45.2 | A | 83, -1.06 | 1, -0.01 |
| 49.2 | A | 6, -0.08 | 0, 0.00 |
| 50.1 | A | 1, -0.01 | 16, -0.15 |
| 51.7 | A | 5, -0.09 | 71, -0.67 |
| 57.2 | A | 99, -1.90 | 0, 0.00 |
| 60.9 | A | 16, -0.07* | 62, -0.75 |
| 61.5 | A | 81, -2.02 | 10, -0.06 |
| 63.5 | A | 98, -2.02 | 1, -0.01 |
| 65.0 | A | 98, -2.12 | 1, -0.01 |
| 70.3 | A | 2, -0.26* | 16, -0.19 |
| 72.6 | A | 99, -2.21* | 0, -0.01 |
| 75.4 | A | 73, -2.18 | 2, -0.03 |
| 76.7 | A | 1, -0.05* | 25, -0.34 |
| 77.5 | A | 40, -0.84* | 4, -0.05 |
| 83.3 | A | 88, -2.31 | 1, -0.02 |
| 88.2 | A | 95, -2.89 | 4, -0.08 |
| 92.0 | A | 10, -0.53 | 78, -1.29 |
| 93.4 | A | 99, -3.12 | 0, -0.01 |
| 95.1 | A | 28, -2.19* | 61, -1.23 |
| 96.2 | A | 77, -2.59* | 11, -0.17 |
| 96.6 | A | 86, -2.72* | 11, -0.17 |
| 97.4 | A | 80, -1.47* | 15, -0.18 |
| 97.5 | A | 84, -2.90 | 5, -0.08 |
| 98.6 | A | 1, -0.01 | 90, -1.60 |
| 99.2 | A | 20, -0.38 | 35, -0.59 |
| 100.9 | A | 17, -0.34 | 16, -0.40 |
| 102.0 | A | 1, -0.02 | 66, -1.12 |
| 107.3 | A | 4, -0.11 | 23, -0.46 |
| 123.6 | A | 2, -0.09 | 13, -0.30 |
| 144.3 | A | 0, -0.02 | 1, -0.01 |
| 146.9 | A | 1, -0.04 | 48, -1.27 |
| 147.6 | A | 1, -0.06 | 0, 0.00 |
| 148.9 | A | 0, -0.02 | 44, -1.15 |
| 163.5 | A | 1, -0.07 | 0, -0.01 |
| 169.0 | A | 0, -0.01 | 0, 0.00 |
| 183.1 | A | 1, -0.04 | 74, -2.43 |
| 305.2 | A | 94, -9.68 | 0, -0.02 |
| 325.2 | A | 96, -10.47 | 1, -0.05 |
| 374.8 | A | 95, -11.94 | 1, -0.04 |
| 381.0 | A | 95, -12.11 | 0, -0.03 |
| 404.5 | A | 98, -13.41 | 0, -0.03 |
| 415.0 | A | 100, -13.90 | 0, -0.03 |
| 418.7 | A | 100, -14.03 | 0, 0.00 |
| 429.9 | A | 100, -14.41 | 0, -0.01 |
| 439.3 | A | 98, -14.56 | 1, -0.04 |
| 454.0 | A | 98, -15.03 | 0, 0.00 |
| 493.8 | A | 95, -15.70 | 0, 0.00 |
| 525.2 | A | 95, -16.84 | 0, 0.00 |
| 2397.1 | A | 100, -80.71 | 0, 0.00 |
| 2397.2 | A | 100, -80.71 | 0, 0.00 |
| 2411.4 | A | 100, -81.19 | 0, 0.00 |
| 2412.6 | A | 100, -81.23 | 0, 0.00 |

For a small change of mass, or a mode that the element dominates, and unless the mode mixes with a near one of its own symmetry, a shift is close to ω[√(1 − s(1 − m/m′)) − 1], where m and m′ are the two masses and s is the element's share of the kinetic energy. That is exact for a diatomic molecule, and for any mode to first order in the change of mass. For the mode at 2413 cm⁻¹ (A) with ¹⁵N that is 2412.6 × [√(1 − 1.000 × 0.0662) − 1] = -81.23 cm⁻¹, against -81.23 from the whole matrix. The shifts are harmonic, and leave out the change of volume and the disorder of a mixture of isotopes.

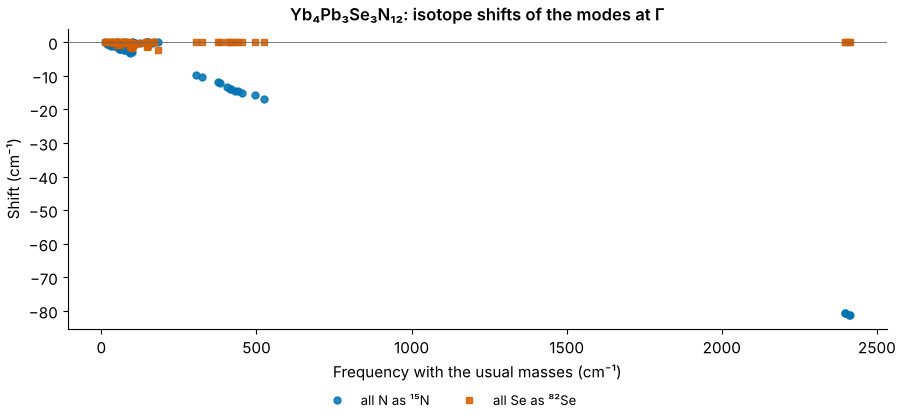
How far each real mode at Γ of polymorph S26 of Yb4Pb3Se3N12 moves when all atoms of one element are given another isotope's mass.
